# Local structure and the atoms' vibrations: VBSO3, polymorph S2

The nominal charges in VBSO3 are V +5, B +3, S -2 and O -2.

The phonons here are calculated in the learned interatomic potential that was used for the structure search.

Total scattering and X-ray absorption fine structure see distances between atoms, blurred by vibration. Neighbours tend to move together, so the blur is less than their separate motions would give. For two atoms joined by the unit vector d, the mean square relative displacement is σ² = d·U₁·d + d·U₂·d − 2⟨(d·u₁)(d·u₂)⟩, where U is an atom's own mean square displacement and the last term is summed over all the phonons with their phases.

## Polymorph S2

The phonons are the learned potential's, from a supercell of 3120 atoms and a mesh of 10×10×8 wave vectors. Distances are those of its static structure, with no thermal expansion.

### Near contacts

Each row is a set of contacts that symmetry makes equal, in the first shell of its two elements. Two elements are listed if their shortest distance is within 1.25 times the larger of their nearest-neighbour distances. A shell ends at the widest gap in their distances that begins within 1.35 times the shortest. σ² is in Å². The last column is the share of the two atoms' separate motion at 300 K that their moving together removes.

| Pair | Length (Å) | In the primitive cell | σ² at 20 K | σ² at 100 K | σ² at 200 K | σ² at 300 K | σ² at 450 K | σ² at 600 K | Correlation |
| --- | --- | --- | --- | --- | --- | --- | --- | --- | --- |
| B–O | 1.336 | 2 | 0.0020 | 0.0020 | 0.0020 | 0.0021 | 0.0021 | 0.0023 | 79% |
| B–O | 1.358 | 2 | 0.0021 | 0.0021 | 0.0021 | 0.0021 | 0.0023 | 0.0025 | 80% |
| B–O | 1.361 | 2 | 0.0021 | 0.0021 | 0.0021 | 0.0022 | 0.0023 | 0.0025 | 82% |
| B–O | 1.371 | 2 | 0.0022 | 0.0022 | 0.0022 | 0.0022 | 0.0023 | 0.0025 | 75% |
| B–O | 1.372 | 2 | 0.0022 | 0.0022 | 0.0022 | 0.0022 | 0.0024 | 0.0026 | 76% |
| B–O | 1.416 | 2 | 0.0025 | 0.0025 | 0.0025 | 0.0026 | 0.0027 | 0.0030 | 73% |
| V–O | 1.637 | 2 | 0.0016 | 0.0016 | 0.0016 | 0.0016 | 0.0018 | 0.0020 | 81% |
| S–S | 1.968 | 2 | 0.0018 | 0.0018 | 0.0018 | 0.0020 | 0.0024 | 0.0029 | 89% |
| V–S | 2.428 | 2 | 0.0026 | 0.0027 | 0.0033 | 0.0042 | 0.0058 | 0.0075 | 66% |
| V–S | 2.471 | 2 | 0.0029 | 0.0031 | 0.0039 | 0.0051 | 0.0071 | 0.0092 | 60% |

Where a shell is narrow, a measurement sees its thermal σ² and the static variance of its lengths added together. By kind, and split at any gap of over 0.2 Å, these are:

| Pair | Contacts in the primitive cell | Mean length (Å) | Static variance (Å²) | Thermal σ² at 20 K (Å²) | At 300 K | Range of lengths (Å) | Range of σ² at 300 K |
| --- | --- | --- | --- | --- | --- | --- | --- |
| B–O | 12 | 1.369 | 0.0006 | 0.0022 | 0.0022 | 1.336 to 1.416 | 0.0021 to 0.0026 |
| V–O | 2 | 1.637 | 0.0000 | 0.0016 | 0.0016 | 1.637 to 1.637 | 0.0016 to 0.0016 |
| S–S | 2 | 1.968 | 0.0000 | 0.0018 | 0.0020 | 1.968 to 1.968 | 0.0020 to 0.0020 |
| V–S | 4 | 2.450 | 0.0005 | 0.0028 | 0.0047 | 2.428 to 2.471 | 0.0042 to 0.0051 |

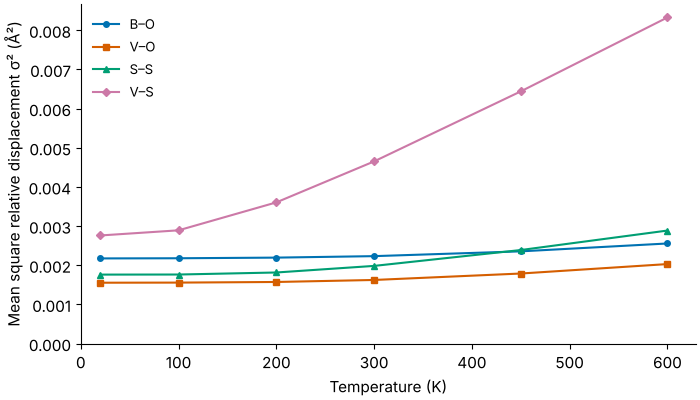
The mean σ² of each kind of near contact in S2. A stiff bond has a small value that rises slowly.

### Pair distribution

Every pair within 13.5 Å adds a Gaussian of variance σ² at its distance. With ρᵢⱼ(r) the pairs of two elements per Å and per atom, each counted from both of its atoms, ρ the atoms per Å³ and w an element's weight, G(r) = Σ wᵢ·wⱼ·ρᵢⱼ(r)/(⟨w⟩²·r) − 4πr·ρ. Here ρ = 1/12.283. For X-rays w is taken as the atomic number, and for neutrons it is the natural element's scattering length in pymatgen's table. That length is negative for V, whose pairs with the other elements give negative peaks. At 300 K, in 1/Å²:

| r (Å) | X-rays | neutrons |
| --- | --- | --- |
| 1.20 | −1.22 | −1.19 |
| 1.30 | −0.54 | 3.11 |
| 1.40 | −0.07 | 6.19 |
| 1.50 | −1.44 | −1.02 |
| 1.60 | −0.66 | −1.72 |
| 1.70 | −1.32 | −1.78 |
| 1.80 | −1.11 | −1.91 |
| 1.90 | 0.43 | −1.99 |
| 2.00 | 3.03 | −2.13 |
| 2.10 | 0.35 | −2.36 |
| 2.20 | −1.33 | −2.22 |
| 2.30 | −0.92 | 0.36 |
| 2.40 | 0.74 | 2.16 |
| 2.50 | −0.54 | −1.46 |
| 2.60 | −1.50 | 0.32 |
| 2.70 | −1.32 | 1.78 |
| 2.80 | −1.33 | 1.43 |
| 2.90 | −0.66 | 1.22 |
| 3.00 | 0.45 | 1.18 |
| 3.10 | 1.70 | 1.91 |
| 3.20 | 2.55 | 2.46 |
| 3.30 | 2.00 | 1.53 |
| 3.40 | 1.67 | 0.37 |
| 3.50 | 0.61 | 0.12 |
| 3.60 | 0.59 | −1.15 |
| 3.70 | −0.16 | −2.32 |
| 3.80 | −0.67 | −1.01 |
| 3.90 | −0.39 | 1.42 |
| 4.00 | −0.34 | 1.14 |
| 4.10 | −0.41 | −0.48 |
| 4.20 | −0.47 | −1.31 |
| 4.30 | −0.77 | −1.68 |
| 4.40 | −0.11 | −1.30 |
| 4.50 | 1.50 | −0.24 |
| 4.60 | 1.33 | 0.04 |
| 4.70 | −0.60 | −0.23 |
| 4.80 | −1.84 | 0.07 |
| 4.90 | −1.23 | 1.06 |
| 5.00 | −0.05 | 1.45 |
| 5.10 | −0.32 | 0.67 |
| 5.20 | −1.09 | −0.13 |
| 5.30 | −1.47 | −0.56 |
| 5.40 | −1.23 | −0.92 |
| 5.50 | −0.91 | −1.28 |
| 5.60 | −0.57 | −1.32 |
| 5.70 | −1.10 | −1.01 |
| 5.80 | −1.42 | −0.68 |
| 5.90 | 0.02 | 0.15 |
| 6.00 | 1.00 | 1.07 |
| 6.10 | 0.43 | 1.57 |
| 6.20 | 0.54 | 1.45 |
| 6.30 | 1.71 | 1.16 |
| 6.40 | 3.87 | 1.21 |
| 6.50 | 3.12 | −0.16 |
| 6.60 | 0.72 | −1.74 |
| 6.70 | −0.47 | −2.54 |
| 6.80 | −0.77 | −2.51 |
| 6.90 | −0.35 | −1.78 |
| 7.00 | 0.49 | −0.60 |
| 7.10 | 1.06 | 0.54 |
| 7.20 | 0.52 | 0.33 |
| 7.30 | −0.61 | 0.32 |
| 7.40 | −1.38 | 0.18 |
| 7.50 | −1.49 | −0.92 |
| 7.60 | −1.34 | −1.38 |
| 7.70 | −1.31 | −1.07 |
| 7.80 | −1.14 | −0.79 |
| 7.90 | −0.81 | −0.35 |
| 8.00 | −0.28 | 0.11 |

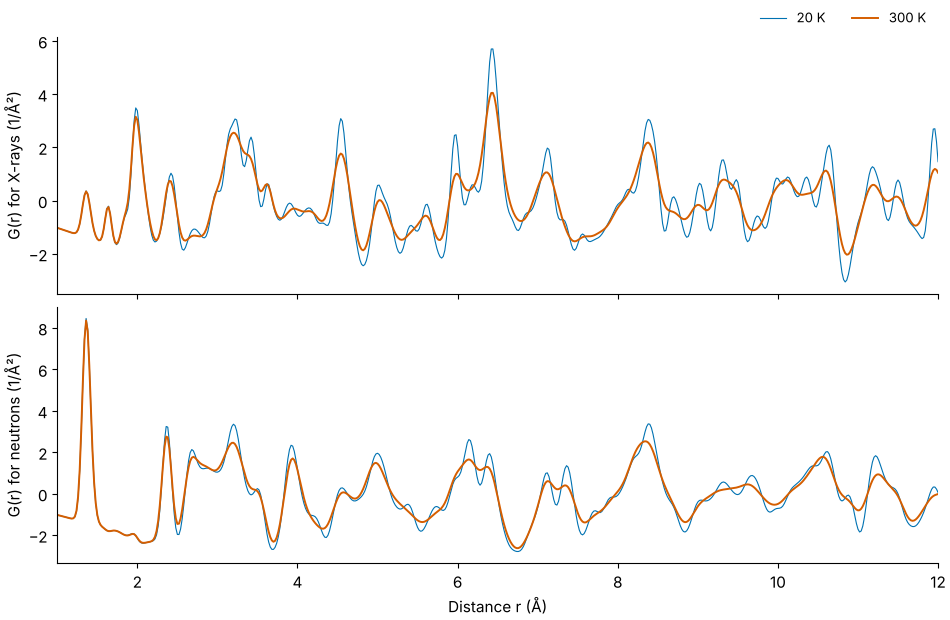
The reduced pair distribution function of S2 at 20 and 300 K, weighted for X-rays and for neutrons. The peaks' widths come from harmonic vibration alone, with no instrument's blur.

### Kinetic energies and isotopes

An atom's kinetic energy K is half of its share of every mode's energy, and its mean force constant is its mass times its mean square angular frequency. K exceeds the classical 3kT/2 by an amount that, when hot, goes as the force constant over the mass, so among one element's sites the stiffest draws the heavy isotopes most. Modes too soft to count elsewhere are given their classical energy here. For a nominal isotope one unit heavier than the element's mean mass m, whether or not it has one, ln β = (K/kT − 3/2)/(m + 1), to first order in the mass. For the first site below at 300 K that is (88.720/25.852 − 1.5)/(10.81 + 1) = 163.58×10⁻³. Between two phases at equilibrium the difference of their 1000 ln β is the vibrational part of the fractionation, per thousand. In the heaviest elements the nucleus's size matters more.

| Element | Atoms | Nearest neighbour (Å) | K at 20 K (meV) | K at 300 K | K at 600 K | Force constant (N/m) | 1000 ln β at 300 K | At 600 K |
| --- | --- | --- | --- | --- | --- | --- | --- | --- |
| B | 2 | 1.358 | 83.269 | 88.720 | 109.230 | 612 | 163.58 | 51.87 |
| B | 2 | 1.336 | 82.239 | 87.870 | 108.654 | 601 | 160.79 | 50.93 |
| O | 2 | 1.371 | 50.040 | 61.439 | 90.780 | 361 | 51.57 | 15.05 |
| O | 2 | 1.416 | 47.780 | 58.949 | 89.016 | 308 | 45.90 | 13.04 |
| O | 2 | 1.637 | 40.718 | 55.555 | 87.197 | 260 | 38.18 | 10.97 |
| O | 2 | 1.358 | 47.355 | 63.703 | 93.380 | 455 | 56.72 | 18.00 |
| O | 2 | 1.372 | 50.876 | 61.703 | 90.890 | 363 | 52.17 | 15.17 |
| O | 2 | 1.336 | 47.622 | 61.046 | 90.948 | 373 | 50.67 | 15.24 |
| S | 2 | 1.968 | 24.428 | 45.410 | 81.082 | 183 | 7.76 | 2.06 |
| S | 2 | 1.968 | 25.602 | 45.927 | 81.355 | 198 | 8.36 | 2.22 |
| V | 2 | 1.846 | 26.918 | 46.064 | 81.418 | 319 | 5.43 | 1.44 |
| V | 2 | 1.637 | 30.861 | 48.651 | 82.975 | 455 | 7.35 | 2.02 |

## Limits

The motion is harmonic, so the peaks are symmetric. These values have no error bar of their own. The potential has no spins, so magnetic order, its heat capacity and its coupling to the lattice are left out. No separate long-range electric term is added to the phonons, so the splitting of longitudinal from transverse optical modes is missing at Γ and rough near it. The list of V–O contacts stops at a gap after 1.637 Å. The next, at 1.846 Å, is still a close one, so the count doesn't give the coordination number. Neutrons are strongly absorbed by natural B, and that absorption is left out.
